# Thermoelectric transport: AgB3PbF12, polymorph S1

The bands are VASP's, in r²SCAN, with a Hubbard U where the polymorph has one.

The nominal charges in AgB3PbF12 are Ag +1, B +3, Pb +2 and F -1.

## Thermoelectric transport in AgB3PbF12 (S1)

The values are those of state S1, which stands for the polymorph. The bands, and any rates of scattering, are those of the calculation of the carriers.

### From the bands alone

The Seebeck coefficient S is the mean entropy that a carrier takes with it, over its charge. It depends on how the time between collisions changes with energy, and not on its size, so with few carriers, all of one kind, the bands nearly settle it. Rigid bands are filled to each doping. Two simple models show how much it hangs on the scattering: one time for all carriers, and a rate in proportion to the density of states, as sound waves give. σ/τ is the conductivity for each second of that one time. A mean S is tr(σS)/tr σ, in which each direction counts by its conductivity, so off-diagonal terms can put it outside the three entries shown. The second model's rate can turn the sign of S, which is that model's doing and no prediction. Where heat excites about as many carriers as the doping gives, electrons and holes cancel in S, which then hangs on the gap and on the ratio of their times.

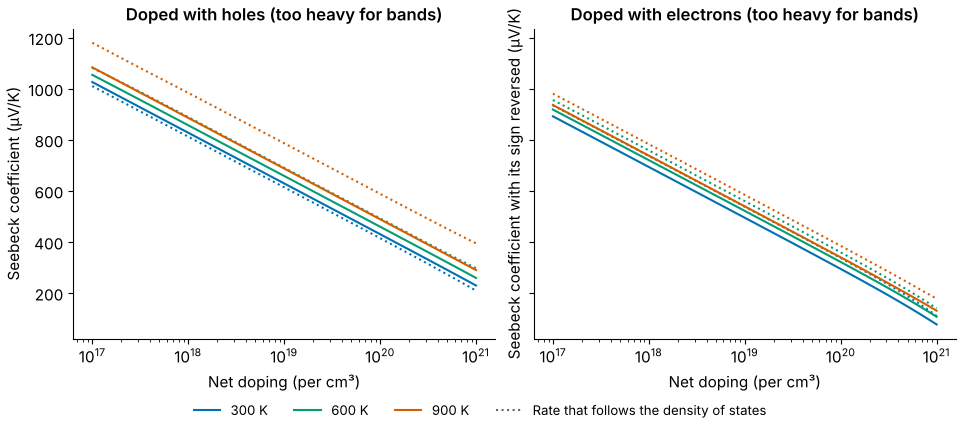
The Seebeck coefficient of AgB3PbF12 (S1) from its bands alone, for grains side by side. Solid lines give every carrier the same time between collisions, and dotted ones a rate of scattering in proportion to the density of states. Where the carriers are too heavy for bands, the values are only formal.

With holes, which are too heavy for band transport, so that these are formal values, BoltzTraP2's sums give the following, with S in μV/K:

| T (K) | Net doping per cm³ | Fermi level into the band (eV) | S xx | S yy | S zz | Mean S | Mean S in the second model | σ/τ (S/(m s)) |
| --- | --- | --- | --- | --- | --- | --- | --- | --- |
| 300 | 10¹⁷ | −0.269 | +1055 | +1026 | +999 | +1026 | +1010 | 4.00×10¹³ |
| 300 | 3×10¹⁷ | −0.240 | +960 | +931 | +904 | +931 | +916 | 1.20×10¹⁴ |
| 300 | 10¹⁸ | −0.209 | +856 | +828 | +800 | +828 | +812 | 4.00×10¹⁴ |
| 300 | 3×10¹⁸ | −0.181 | +762 | +733 | +706 | +733 | +718 | 1.20×10¹⁵ |
| 300 | 10¹⁹ | −0.150 | +658 | +629 | +602 | +629 | +614 | 4.00×10¹⁵ |
| 300 | 3×10¹⁹ | −0.121 | +563 | +535 | +507 | +535 | +519 | 1.20×10¹⁶ |
| 300 | 10²⁰ | −0.090 | +460 | +431 | +404 | +431 | +415 | 3.99×10¹⁶ |
| 300 | 3×10²⁰ | −0.061 | +368 | +335 | +312 | +335 | +319 | 1.19×10¹⁷ |
| 300 | 10²¹ | −0.026 | +271 | +230 | +218 | +230 | +209 | 3.87×10¹⁷ |
| 600 | 10¹⁷ | −0.571 | +1069 | +1054 | +1053 | +1054 | +1081 | 2.67×10¹³ |
| 600 | 3×10¹⁷ | −0.514 | +975 | +960 | +959 | +960 | +991 | 8.03×10¹³ |
| 600 | 10¹⁸ | −0.452 | +871 | +857 | +855 | +857 | +889 | 2.68×10¹⁴ |
| 600 | 3×10¹⁸ | −0.395 | +776 | +762 | +760 | +762 | +794 | 8.04×10¹⁴ |
| 600 | 10¹⁹ | −0.333 | +673 | +658 | +657 | +658 | +691 | 2.68×10¹⁵ |
| 600 | 3×10¹⁹ | −0.276 | +578 | +564 | +562 | +564 | +596 | 8.03×10¹⁵ |
| 600 | 10²⁰ | −0.213 | +474 | +460 | +458 | +460 | +493 | 2.67×10¹⁶ |
| 600 | 3×10²⁰ | −0.156 | +379 | +365 | +364 | +365 | +398 | 7.94×10¹⁶ |
| 600 | 10²¹ | −0.090 | +273 | +259 | +259 | +259 | +297 | 2.57×10¹⁷ |
| 900 | 10¹⁷ | −0.881 | +1067 | +1084 | +1059 | +1083 | +1180 | 2.10×10¹³ |
| 900 | 3×10¹⁷ | −0.796 | +972 | +989 | +965 | +989 | +1085 | 6.31×10¹³ |
| 900 | 10¹⁸ | −0.703 | +869 | +886 | +861 | +886 | +984 | 2.11×10¹⁴ |
| 900 | 3×10¹⁸ | −0.617 | +774 | +791 | +766 | +791 | +890 | 6.32×10¹⁴ |
| 900 | 10¹⁹ | −0.524 | +670 | +688 | +663 | +688 | +786 | 2.11×10¹⁵ |
| 900 | 3×10¹⁹ | −0.439 | +575 | +593 | +568 | +593 | +692 | 6.31×10¹⁵ |
| 900 | 10²⁰ | −0.345 | +471 | +489 | +464 | +489 | +589 | 2.10×10¹⁶ |
| 900 | 3×10²⁰ | −0.259 | +376 | +394 | +369 | +394 | +495 | 6.25×10¹⁶ |
| 900 | 10²¹ | −0.162 | +269 | +290 | +263 | +290 | +395 | 2.03×10¹⁷ |

With four different tenths of the k-points left out of the fit, the mean S at 300 K and 10¹⁹ holes per cm³ is +628.9, +629.0, +629.0 and +629.1.

With electrons, which are too heavy for band transport, so that these are formal values, BoltzTraP2's sums give the following, with S in μV/K:

| T (K) | Net doping per cm³ | Fermi level into the band (eV) | S xx | S yy | S zz | Mean S | Mean S in the second model | σ/τ (S/(m s)) |
| --- | --- | --- | --- | --- | --- | --- | --- | --- |
| 300 | 10¹⁷ | −0.224 | −883 | −892 | −873 | −892 | −935 | 8.89×10¹⁴ |
| 300 | 3×10¹⁷ | −0.196 | −789 | −797 | −779 | −797 | −840 | 2.67×10¹⁵ |
| 300 | 10¹⁸ | −0.164 | −685 | −694 | −675 | −693 | −737 | 8.89×10¹⁵ |
| 300 | 3×10¹⁸ | −0.136 | −591 | −599 | −581 | −599 | −642 | 2.67×10¹⁶ |
| 300 | 10¹⁹ | −0.105 | −487 | −495 | −477 | −495 | −538 | 8.89×10¹⁶ |
| 300 | 3×10¹⁹ | −0.076 | −393 | −400 | −383 | −400 | −443 | 2.67×10¹⁷ |
| 300 | 10²⁰ | −0.043 | −291 | −295 | −279 | −294 | −338 | 8.90×10¹⁷ |
| 300 | 3×10²⁰ | −0.008 | −201 | −195 | −187 | −195 | −237 | 2.68×10¹⁸ |
| 300 | 10²¹ | +0.056 | −113 | −77 | −95 | −77 | −111 | 9.06×10¹⁸ |
| 600 | 10¹⁷ | −0.470 | −979 | −918 | −947 | −918 | −956 | 8.90×10¹⁴ |
| 600 | 3×10¹⁷ | −0.413 | −884 | −824 | −852 | −824 | −862 | 2.67×10¹⁵ |
| 600 | 10¹⁸ | −0.351 | −781 | −720 | −749 | −720 | −758 | 8.90×10¹⁵ |
| 600 | 3×10¹⁸ | −0.294 | −686 | −625 | −654 | −626 | −664 | 2.67×10¹⁶ |
| 600 | 10¹⁹ | −0.232 | −583 | −522 | −550 | −522 | −560 | 8.91×10¹⁶ |
| 600 | 3×10¹⁹ | −0.174 | −488 | −427 | −456 | −427 | −465 | 2.67×10¹⁷ |
| 600 | 10²⁰ | −0.109 | −385 | −322 | −353 | −322 | −359 | 8.91×10¹⁷ |
| 600 | 3×10²⁰ | −0.044 | −292 | −223 | −259 | −223 | −260 | 2.67×10¹⁸ |
| 600 | 10²¹ | +0.057 | −192 | −107 | −160 | −107 | −140 | 8.83×10¹⁸ |
| 900 | 10¹⁷ | −0.723 | −1008 | −936 | −977 | −936 | −980 | 8.80×10¹⁴ |
| 900 | 3×10¹⁷ | −0.638 | −914 | −841 | −882 | −842 | −886 | 2.64×10¹⁵ |
| 900 | 10¹⁸ | −0.545 | −810 | −738 | −779 | −738 | −783 | 8.80×10¹⁵ |
| 900 | 3×10¹⁸ | −0.459 | −716 | −643 | −684 | −643 | −688 | 2.64×10¹⁶ |
| 900 | 10¹⁹ | −0.366 | −612 | −539 | −580 | −539 | −584 | 8.80×10¹⁶ |
| 900 | 3×10¹⁹ | −0.280 | −517 | −444 | −486 | −444 | −489 | 2.64×10¹⁷ |
| 900 | 10²⁰ | −0.183 | −413 | −340 | −381 | −340 | −385 | 8.80×10¹⁷ |
| 900 | 3×10²⁰ | −0.088 | −316 | −242 | −286 | −243 | −288 | 2.63×10¹⁸ |
| 900 | 10²¹ | +0.049 | −201 | −131 | −175 | −131 | −178 | 8.65×10¹⁸ |

With four different tenths of the k-points left out of the fit, the mean S at 300 K and 10¹⁹ electrons per cm³ is −494.7, −494.9, −494.6 and −494.9.

### Limits

The error bar on a Seebeck coefficient from the bands alone is its largest change when a tenth of the k-points is left out of the fit. That covers the sampling alone, and not the functional or the model. Spin–orbit coupling is left out of S1, though heavy elements make up much of a band edge in the run that relaxed the cell, so that side's mass is uncertain. No power factor is given for holes. The holes' conductivity mass is over 3 electron masses, so they would go only about an atomic spacing between collisions, and band transport doesn't describe them. No power factor is given for electrons. The electrons' conductivity mass is over 3 electron masses, so they would go only about an atomic spacing between collisions, and band transport doesn't describe them. The holes are so heavy that they may hop, and the Seebeck coefficient of a band then doesn't apply. The electrons are so heavy that they may hop, and the Seebeck coefficient of a band then doesn't apply. The bands are taken as rigid, and as they are at 0 K. Whether the crystal can be doped so far, or survives these temperatures, isn't decided here.
